# The statistical mechanics of Th4Sc2Pd2O13

The nominal charges in Th4Sc2Pd2O13 are Th +4, Sc +3, Pd +2 and O -2. This works out the orderings within each of its polymorphs, which polymorph is lowest at each temperature, and whether it would split into other compounds. These energies come from the open learned potential PET-OMat (pet-omat-s v1.0.0), an open potential that learned PBE, not from DFT, and are for static structures at zero pressure. Heights are in meV per atom above the lowest state that the search found. A structure is given by its space group, its conventional cell in Å and degrees, and one atom of each site, with its Wyckoff position and fractional coordinates. Wave vectors and meshes refer to the primitive cell that was calculated, which isn't always the one printed. An atom's neighbours are those within 1.2 times the distance of its nearest, with each distance scaled by the two atoms' covalent radii, and any within the sum of those radii.

## Exchanges

The energy in eV to exchange two atoms and relax, from the cheapest to the dearest exchange tried:
In S1, in a cell of 42 atoms: Sc with Pd, 1.97 to 3.18; Sc with Th, 0.48 to 0.97; Pd with Th, 2.50 to 4.29.
In S2, in a cell of 42 atoms: Sc with Pd, 2.11 to 2.45; Sc with Th, 0.69 to 1.17; Pd with Th, 1.50 to 4.58.
In S3, in a cell of 42 atoms: Sc with Pd, 0.63 to 2.32; Sc with Th, 1.40 to 2.55; Pd with Th, 1.87 to 3.78.
In S4, in a cell of 42 atoms: Sc with Pd, 1.74 to 2.66; Sc with Th, 0.36 to 1.06; Pd with Th, 1.27 to 4.47.
In S5, in a cell of 63 atoms: Sc with Pd, 1.86 to 2.41; Sc with Th, 0.21 to 1.11; Pd with Th, 2.30 to 4.14.

## Framework F1

Framework F1 was taken from state S1. In its cell of 42 atoms, Sc and Th share sites, which gives 495 arrangements. With the shared sites taken as alike it has space group C2, and 2 symmetry operations map the cell on itself. Symmetry leaves 255 distinct ones, and all were relaxed.

At 300 K, kT = 0.02585 eV. For F1, the 10 largest terms g exp(−ΔE/kT), with ΔE in eV for the cell of 42 atoms above its lowest ordering, and g the number of arrangements that an ordering stands for:
1 × exp(−0.0000/0.02585) = 1
2 × exp(−0.4803/0.02585) = 1.707e-08
2 × exp(−0.5432/0.02585) = 1.499e-09
2 × exp(−0.5448/0.02585) = 1.407e-09
2 × exp(−0.5542/0.02585) = 9.78e-10
2 × exp(−0.6418/0.02585) = 3.311e-11
2 × exp(−0.7226/0.02585) = 1.451e-12
2 × exp(−0.7229/0.02585) = 1.435e-12
2 × exp(−0.7485/0.02585) = 5.326e-13
2 × exp(−0.7607/0.02585) = 3.33e-13
The other 245 orderings add 4.463e-14.
Z = 1, so F = −kT ln Z = 0.0000 eV for the cell, or 0.00 meV/atom. The mean ΔE is 0.0000 eV, so S = ln Z + ⟨ΔE⟩/kT = 0.000 + 0.000 = 0.000 k for the cell, against ln 495 = 6.205 k for a random arrangement.

At 900 K, kT = 0.07756 eV. For F1, the 10 largest terms g exp(−ΔE/kT), with ΔE in eV for the cell of 42 atoms above its lowest ordering, and g the number of arrangements that an ordering stands for:
1 × exp(−0.0000/0.07756) = 1
2 × exp(−0.4803/0.07756) = 0.004087
2 × exp(−0.5432/0.07756) = 0.001817
2 × exp(−0.5448/0.07756) = 0.001779
2 × exp(−0.5542/0.07756) = 0.001576
2 × exp(−0.6418/0.07756) = 0.0005097
2 × exp(−0.7226/0.07756) = 0.0001797
2 × exp(−0.7229/0.07756) = 0.000179
2 × exp(−0.7485/0.07756) = 0.0001287
2 × exp(−0.7607/0.07756) = 0.00011
The other 245 orderings add 0.000158.
Z = 1.011, so F = −kT ln Z = -0.0008 eV for the cell, or -0.02 meV/atom. The mean ΔE is 0.0056 eV, so S = ln Z + ⟨ΔE⟩/kT = 0.010 + 0.073 = 0.083 k for the cell, against ln 495 = 6.205 k for a random arrangement.

For F1 against temperature: the mean energy and the free energy of the arrangements (meV/atom above the lowest state, without vibrations), their entropy and heat capacity (k per atom), the lowest ordering's share, and the Warren–Cowley parameters of nearest shared sites (Sc-Th), which are negative where unlike neighbours are commoner than by chance. Where the atoms' sizes differ much, that shell can miss the longer bonds, and since the parameters are normalised by the overall composition they can then pass their usual bounds. An ordering's symmetry copies count as arrangements here. A random arrangement's entropy is 0.148 k per atom.
100 K: E +0.6, F +0.6, S 0.000, C 0.000, lowest 100%, α 0.22
200 K: E +0.6, F +0.6, S 0.000, C 0.000, lowest 100%, α 0.22
300 K: E +0.6, F +0.6, S 0.000, C 0.000, lowest 100%, α 0.22
450 K: E +0.6, F +0.6, S 0.000, C 0.000, lowest 100%, α 0.22
600 K: E +0.6, F +0.6, S 0.000, C 0.001, lowest 100%, α 0.22
750 K: E +0.6, F +0.6, S 0.001, C 0.004, lowest 100%, α 0.22
900 K: E +0.7, F +0.6, S 0.002, C 0.012, lowest 99%, α 0.22
1050 K: E +0.9, F +0.5, S 0.005, C 0.025, lowest 97%, α 0.22
1200 K: E +1.4, F +0.4, S 0.009, C 0.041, lowest 94%, α 0.21
1500 K: E +2.9, F 0.0, S 0.022, C 0.073, lowest 84%, α 0.19
1800 K: E +5.0, F -0.7, S 0.037, C 0.089, lowest 70%, α 0.17

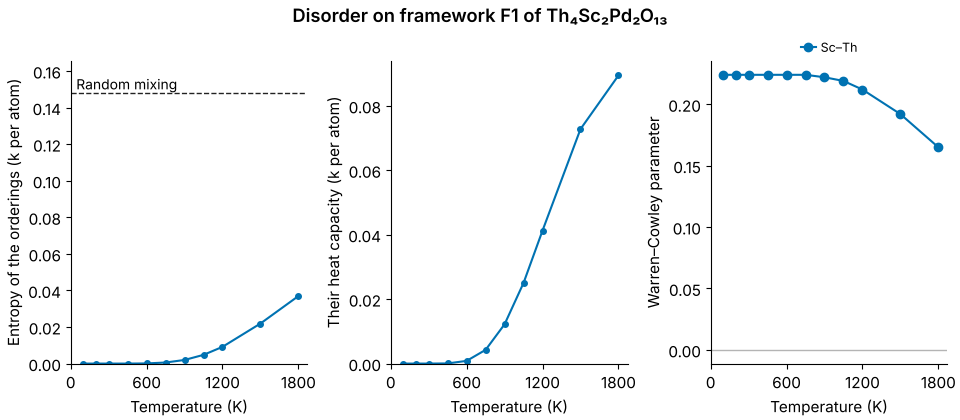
The orderings of framework F1 in equilibrium, without vibrations. Their entropy is 0.000 k per atom at 300 K and 0.002 at 900 K, against 0.148 for random mixing. A negative Warren–Cowley parameter means that unlike neighbours are commoner than by chance.

The lowest ordering of F1:
P1; a 3.908, b 8.410, c 8.962, α 89.3, β 77.4, γ 90.0
Th 0.080 0.278 0.069
Th 0.777 0.412 0.684
Th 0.149 0.721 0.930
Th 0.462 0.588 0.315
Sc 0.457 0.152 0.412
Sc 0.869 0.848 0.587
Pd 0.471 0.061 0.800
Pd 0.272 0.938 0.199
O 0.985 0.122 0.300
O 0.666 0.242 0.906
O 0.767 0.113 0.591
O 0.740 0.676 0.778
O 0.352 0.374 0.525
O 0.139 0.000 0.000
O 0.359 0.886 0.408
O 0.285 0.878 0.699
O 0.518 0.323 0.221
O 0.038 0.543 0.159
O 0.878 0.625 0.473
O 0.572 0.758 0.093
O 0.198 0.457 0.840
Th has 8 O at 2.35–2.66 Å; Sc has 6 O at 2.10–2.30 Å; Pd has 4 O at 2.02–2.03 Å.
Volume 13.69 Å³/atom. Energy +0.6 meV/atom.

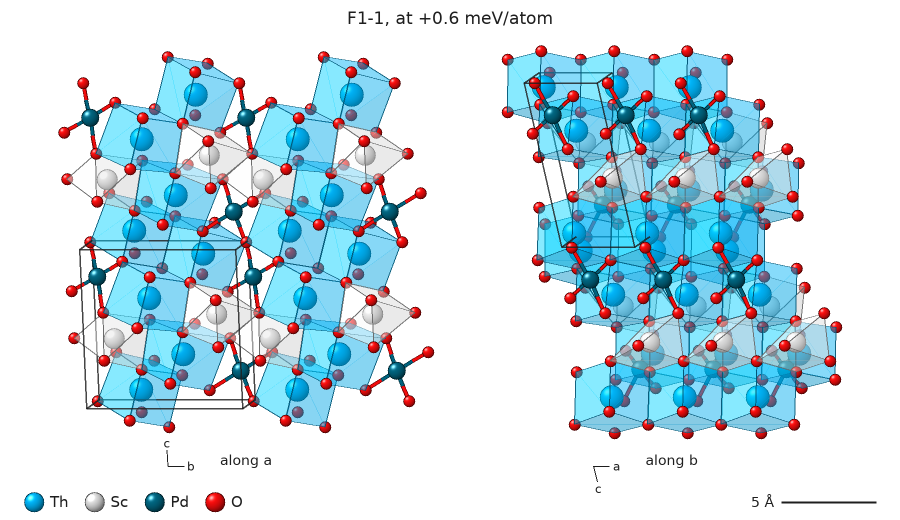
F1-1, at +0.6 meV/atom, seen along a (left) and along b (right), with its conventional cell outlined. Polyhedra are drawn round Th and Sc.

The special quasirandom structure of F1, relaxed:
P1; a 7.743, b 8.622, c 8.910, α 87.6, β 76.3, γ 89.9
Th 0.543 0.284 0.065
Th 0.704 0.134 0.443
Th 0.582 0.725 0.921
Th 0.727 0.584 0.318
Th 0.040 0.279 0.067
Th 0.387 0.421 0.689
Th 0.076 0.724 0.939
Th 0.221 0.580 0.318
Sc 0.900 0.441 0.718
Sc 0.950 0.838 0.588
Sc 0.199 0.168 0.429
Sc 0.404 0.830 0.571
Pd 0.761 0.067 0.791
Pd 0.624 0.938 0.188
Pd 0.247 0.065 0.804
Pd 0.155 0.932 0.202
O 0.004 0.110 0.294
O 0.845 0.254 0.891
O 0.933 0.093 0.580
O 0.880 0.675 0.777
O 0.674 0.382 0.532
O 0.575 0.011 0.985
O 0.650 0.864 0.398
O 0.666 0.896 0.681
O 0.757 0.317 0.222
O 0.523 0.540 0.159
O 0.933 0.637 0.467
O 0.783 0.763 0.089
O 0.607 0.468 0.841
O 0.475 0.116 0.290
O 0.335 0.246 0.907
O 0.389 0.130 0.588
O 0.376 0.682 0.772
O 0.149 0.380 0.542
O 0.081 0.000 0.007
O 0.203 0.864 0.415
O 0.149 0.885 0.710
O 0.251 0.328 0.227
O 0.014 0.541 0.160
O 0.427 0.611 0.477
O 0.293 0.753 0.091
O 0.097 0.467 0.847
Th has 7 or 8 O at 2.30–2.70 Å; Sc has 5 or 6 O at 2.08–2.32 Å; Pd has 4 O at 2.01–2.09 Å.
Volume 13.75 Å³/atom. Energy +17.7 meV/atom.

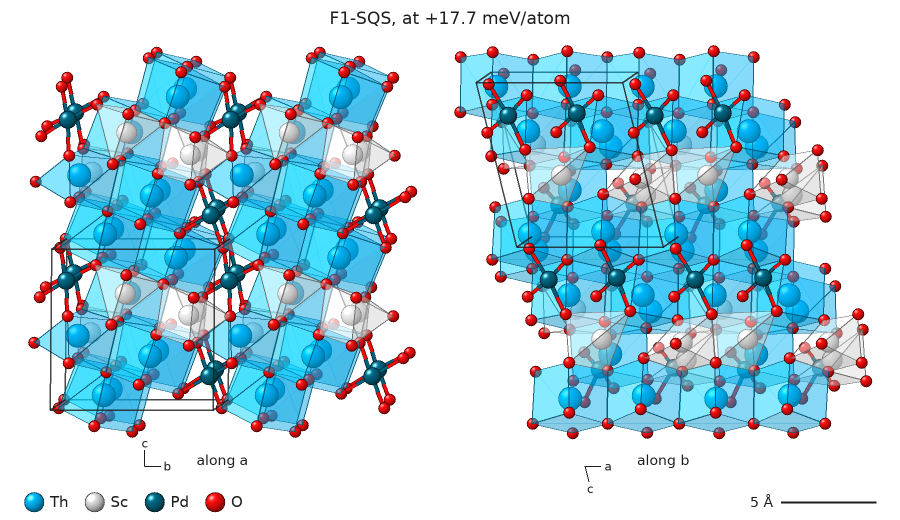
F1-SQS, at +17.7 meV/atom, seen along a (left) and along b (right), with its conventional cell outlined. Polyhedra are drawn round Th and Sc.

## Framework F2

Framework F2 was taken from state S4. In its cell of 42 atoms, Sc and Th share sites, which gives 495 arrangements. With the shared sites taken as alike it has space group P-1, and 2 symmetry operations map the cell on itself. Symmetry leaves 255 distinct ones, and all were relaxed.

At 300 K, kT = 0.02585 eV. For F2, the 10 largest terms g exp(−ΔE/kT), with ΔE in eV for the cell of 42 atoms above its lowest ordering, and g the number of arrangements that an ordering stands for:
1 × exp(−0.0000/0.02585) = 1
2 × exp(−0.4174/0.02585) = 1.946e-07
2 × exp(−0.5313/0.02585) = 2.378e-09
2 × exp(−0.5520/0.02585) = 1.066e-09
2 × exp(−0.5586/0.02585) = 8.273e-10
2 × exp(−0.6391/0.02585) = 3.674e-11
2 × exp(−0.6511/0.02585) = 2.305e-11
2 × exp(−0.6796/0.02585) = 7.647e-12
2 × exp(−0.7715/0.02585) = 2.19e-13
2 × exp(−0.7768/0.02585) = 1.782e-13
The other 245 orderings add 1.799e-14.
Z = 1, so F = −kT ln Z = 0.0000 eV for the cell, or 0.00 meV/atom. The mean ΔE is 0.0000 eV, so S = ln Z + ⟨ΔE⟩/kT = 0.000 + 0.000 = 0.000 k for the cell, against ln 495 = 6.205 k for a random arrangement.

At 900 K, kT = 0.07756 eV. For F2, the 10 largest terms g exp(−ΔE/kT), with ΔE in eV for the cell of 42 atoms above its lowest ordering, and g the number of arrangements that an ordering stands for:
1 × exp(−0.0000/0.07756) = 1
2 × exp(−0.4174/0.07756) = 0.009198
2 × exp(−0.5313/0.07756) = 0.002119
2 × exp(−0.5520/0.07756) = 0.001622
2 × exp(−0.5586/0.07756) = 0.00149
2 × exp(−0.6391/0.07756) = 0.0005277
2 × exp(−0.6511/0.07756) = 0.0004517
2 × exp(−0.6796/0.07756) = 0.0003127
2 × exp(−0.7715/0.07756) = 9.568e-05
2 × exp(−0.7768/0.07756) = 8.932e-05
The other 245 orderings add 0.0001751.
Z = 1.016, so F = −kT ln Z = -0.0012 eV for the cell, or -0.03 meV/atom. The mean ΔE is 0.0077 eV, so S = ln Z + ⟨ΔE⟩/kT = 0.016 + 0.100 = 0.115 k for the cell, against ln 495 = 6.205 k for a random arrangement.

For F2 against temperature: the mean energy and the free energy of the arrangements (meV/atom above the lowest state, without vibrations), their entropy and heat capacity (k per atom), the lowest ordering's share, and the Warren–Cowley parameters of nearest shared sites (Sc-Th), which are negative where unlike neighbours are commoner than by chance. Where the atoms' sizes differ much, that shell can miss the longer bonds, and since the parameters are normalised by the overall composition they can then pass their usual bounds. An ordering's symmetry copies count as arrangements here. A random arrangement's entropy is 0.148 k per atom.
100 K: E +3.8, F +3.8, S 0.000, C 0.000, lowest 100%, α 0.22
200 K: E +3.8, F +3.8, S 0.000, C 0.000, lowest 100%, α 0.22
300 K: E +3.8, F +3.8, S 0.000, C 0.000, lowest 100%, α 0.22
450 K: E +3.8, F +3.8, S 0.000, C 0.000, lowest 100%, α 0.22
600 K: E +3.8, F +3.8, S 0.000, C 0.001, lowest 100%, α 0.22
750 K: E +3.9, F +3.8, S 0.001, C 0.006, lowest 100%, α 0.22
900 K: E +4.0, F +3.8, S 0.003, C 0.015, lowest 98%, α 0.22
1050 K: E +4.3, F +3.8, S 0.006, C 0.029, lowest 96%, α 0.22
1200 K: E +4.8, F +3.6, S 0.011, C 0.046, lowest 92%, α 0.22
1500 K: E +6.4, F +3.2, S 0.025, C 0.080, lowest 81%, α 0.21
1800 K: E +8.8, F +2.3, S 0.042, C 0.098, lowest 66%, α 0.20

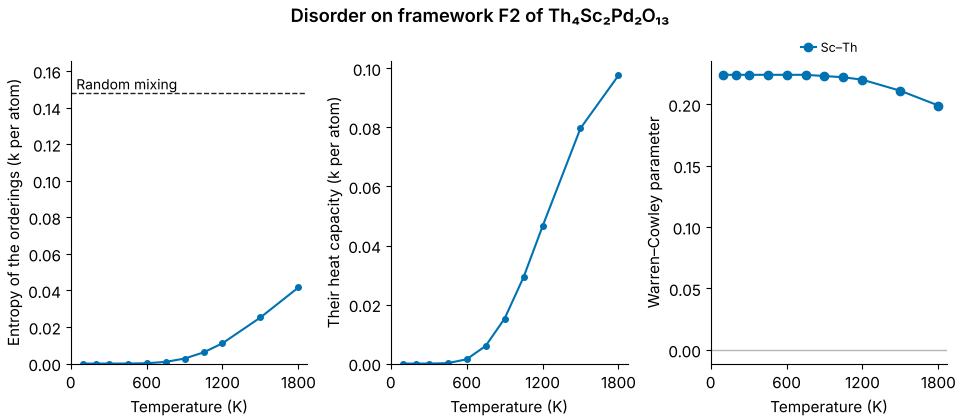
The orderings of framework F2 in equilibrium, without vibrations. Their entropy is 0.000 k per atom at 300 K and 0.003 at 900 K, against 0.148 for random mixing. A negative Warren–Cowley parameter means that unlike neighbours are commoner than by chance.

The lowest ordering of F2:
P-1; a 3.910, b 12.151, c 12.427, α 90.6, β 99.0, γ 98.9
Th 1a 0.000 0.000 0.000
Th 2i 0.590 0.270 0.897
Th 2i 0.355 0.974 0.731
Th 2i 0.944 0.240 0.620
Th 1h 0.500 0.500 0.500
Sc 2i 0.163 0.265 0.162
Sc 2i 0.187 0.503 0.779
Pd 1c 0.000 0.500 0.000
Pd 2i 0.566 0.267 0.374
Pd 1f 0.500 0.000 0.500
O 2i 0.844 0.038 0.639
O 2i 0.701 0.224 0.232
O 2i 0.211 0.626 0.912
O 2i 0.032 0.451 0.607
O 2i 0.077 0.324 0.796
O 2i 0.889 0.916 0.825
O 2i 0.459 0.184 0.716
O 2i 0.421 0.305 0.520
O 2i 0.113 0.211 0.997
O 2i 0.670 0.460 0.858
O 2i 0.491 0.065 0.907
O 2i 0.613 0.605 0.708
O 2i 0.771 0.136 0.442
Th has 8 O at 2.33–2.81 Å; Sc has 6 O at 2.12–2.37 Å; Pd has 4 O at 2.01–2.05 Å.
Volume 13.71 Å³/atom. Energy +3.8 meV/atom.

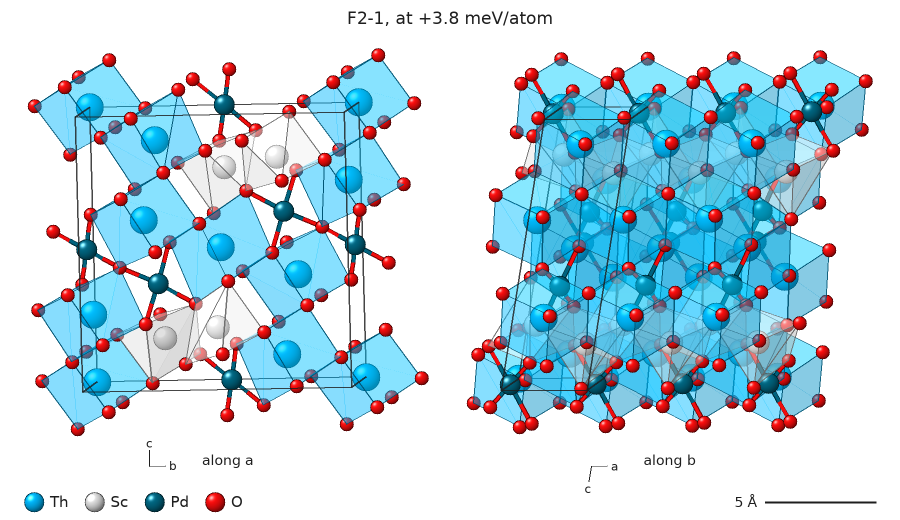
F2-1, at +3.8 meV/atom, seen along a (left) and along b (right), with its conventional cell outlined. Polyhedra are drawn round Th and Sc.

The special quasirandom structure of F2, relaxed:
P1; a 3.889, b 11.988, c 13.056, α 84.9, β 81.8, γ 80.9
Th 0.775 0.255 0.155
Th 0.869 0.519 0.760
Th 0.974 0.986 0.000
Th 0.433 0.249 0.864
Th 0.646 0.961 0.727
Th 0.522 0.497 0.503
Th 0.930 0.786 0.387
Th 0.125 0.512 0.228
Sc 0.026 0.222 0.619
Sc 0.315 0.012 0.244
Sc 0.120 0.732 0.883
Sc 0.576 0.759 0.145
Pd 0.476 0.507 0.001
Pd 0.941 0.265 0.381
Pd 0.142 0.732 0.616
Pd 0.038 0.009 0.503
O 0.147 0.034 0.648
O 0.252 0.195 0.247
O 0.622 0.637 0.907
O 0.006 0.449 0.598
O 0.942 0.316 0.779
O 0.143 0.898 0.834
O 0.553 0.175 0.705
O 0.663 0.307 0.518
O 0.280 0.372 0.095
O 0.898 0.201 0.980
O 0.336 0.455 0.869
O 0.512 0.050 0.896
O 0.396 0.582 0.674
O 0.632 0.575 0.127
O 0.842 0.745 0.753
O 0.208 0.157 0.471
O 0.437 0.932 0.097
O 0.465 0.838 0.286
O 0.667 0.399 0.283
O 0.042 0.706 0.218
O 0.977 0.788 0.021
O 0.831 0.867 0.561
O 0.430 0.706 0.473
O 0.916 0.981 0.361
O 0.039 0.555 0.397
O 0.847 0.063 0.166
Th has 7 or 8 O at 2.26–2.73 Å; Sc has 4 or 6 O at 1.96–2.44 Å (uncounted ones from 2.37); Pd has 4 O at 1.95–2.20 Å.
Volume 14.13 Å³/atom. Energy +64.2 meV/atom.

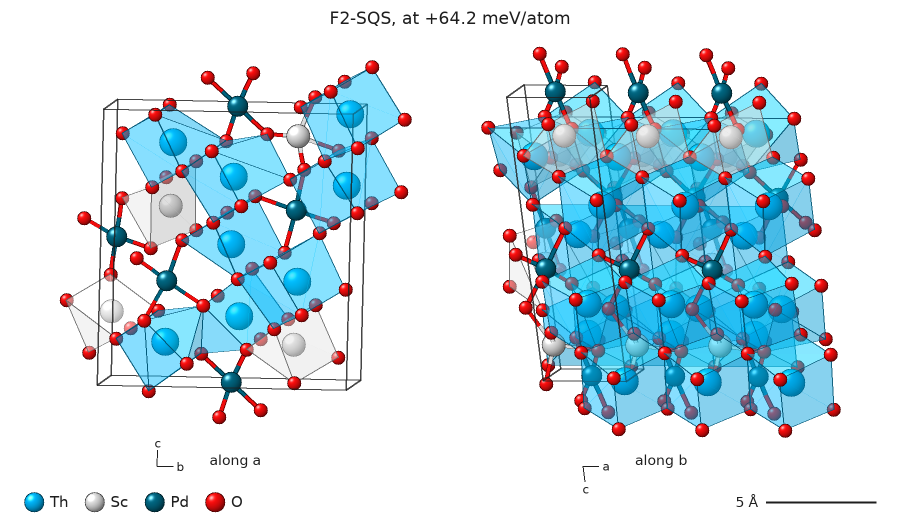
F2-SQS, at +64.2 meV/atom, seen along a (left) and along b (right), with its conventional cell outlined. Polyhedra are drawn round Th and Sc where four to nine neighbours enclose it.

## Framework F3

Framework F3 was taken from state S5. In its cell of 63 atoms, Sc and Th share sites, which gives 18564 arrangements. With the shared sites taken as alike it has space group P1, and 1 symmetry operations map the cell on itself. 223 distinct ones were relaxed. A lattice cluster expansion proposed most of them, by importance sampling, but every energy is the potential's own. In 1 the atoms left the framework as they relaxed.

At 300 K, kT = 0.02585 eV. For F3, the 10 largest terms g exp(−ΔE/kT), with ΔE in eV for the cell of 63 atoms above its lowest ordering, and g the number of arrangements that an ordering stands for:
1 × exp(−0.0000/0.02585) = 1
1 × exp(−0.6686/0.02585) = 5.857e-12
1 × exp(−0.6741/0.02585) = 4.738e-12
1 × exp(−0.6742/0.02585) = 4.727e-12
4.883 × exp(−0.8703/0.02585) = 1.168e-14
1 × exp(−0.8423/0.02585) = 7.076e-15
1 × exp(−0.8482/0.02585) = 5.641e-15
1 × exp(−0.8562/0.02585) = 4.14e-15
1 × exp(−0.8625/0.02585) = 3.244e-15
1 × exp(−0.8717/0.02585) = 2.273e-15
The other 213 orderings add 6.217e-15.
Z = 1, so F = −kT ln Z = 0.0000 eV for the cell, or 0.00 meV/atom. The mean ΔE is 0.0000 eV, so S = ln Z + ⟨ΔE⟩/kT = 0.000 + 0.000 = 0.000 k for the cell, against ln 18564 = 9.829 k for a random arrangement.

At 900 K, kT = 0.07756 eV. For F3, the 10 largest terms g exp(−ΔE/kT), with ΔE in eV for the cell of 63 atoms above its lowest ordering, and g the number of arrangements that an ordering stands for:
1 × exp(−0.0000/0.07756) = 1
1 × exp(−0.6686/0.07756) = 0.0001803
1 × exp(−0.6741/0.07756) = 0.000168
1 × exp(−0.6742/0.07756) = 0.0001678
4.883 × exp(−0.8703/0.07756) = 6.53e-05
3.945 × exp(−0.9272/0.07756) = 2.534e-05
1 × exp(−0.8423/0.07756) = 1.92e-05
1 × exp(−0.8482/0.07756) = 1.78e-05
1 × exp(−0.8562/0.07756) = 1.606e-05
1 × exp(−0.8625/0.07756) = 1.48e-05
The other 213 orderings add 9.045e-05.
Z = 1.001, so F = −kT ln Z = -0.0001 eV for the cell, or 0.00 meV/atom. The mean ΔE is 0.0006 eV, so S = ln Z + ⟨ΔE⟩/kT = 0.001 + 0.007 = 0.008 k for the cell, against ln 18564 = 9.829 k for a random arrangement.

For F3 against temperature: the mean energy and the free energy of the arrangements (meV/atom above the lowest state, without vibrations), their entropy and heat capacity (k per atom), the lowest ordering's share, and the Warren–Cowley parameters of nearest shared sites (Sc-Th), which are negative where unlike neighbours are commoner than by chance. Where the atoms' sizes differ much, that shell can miss the longer bonds, and since the parameters are normalised by the overall composition they can then pass their usual bounds. An ordering's symmetry copies count as arrangements here. A random arrangement's entropy is 0.156 k per atom.
100 K: E 0.0, F 0.0, S 0.000, C 0.000, lowest 100%, α 0.24
200 K: E 0.0, F 0.0, S 0.000, C 0.000, lowest 100%, α 0.24
300 K: E 0.0, F 0.0, S 0.000, C 0.000, lowest 100%, α 0.24
450 K: E 0.0, F 0.0, S 0.000, C 0.000, lowest 100%, α 0.24
600 K: E 0.0, F 0.0, S 0.000, C 0.000, lowest 100%, α 0.24
750 K: E 0.0, F 0.0, S 0.000, C 0.000, lowest 100%, α 0.24
900 K: E +0.1, F 0.0, S 0.000, C 0.001, lowest 100%, α 0.24
1050 K: E +0.1, F 0.0, S 0.000, C 0.004, lowest 100%, α 0.24
1200 K: E +0.2, F 0.0, S 0.001, C 0.009, lowest 99%, α 0.24
1500 K: E +0.6, F 0.0, S 0.005, C 0.029, lowest 96%, α 0.24; 1.1% rests on samples worth 3 independent ones
1800 K: E +1.8, F -0.3, S 0.014, C 0.068, lowest 88%, α 0.24; 4.0% rests on samples worth 5 independent ones

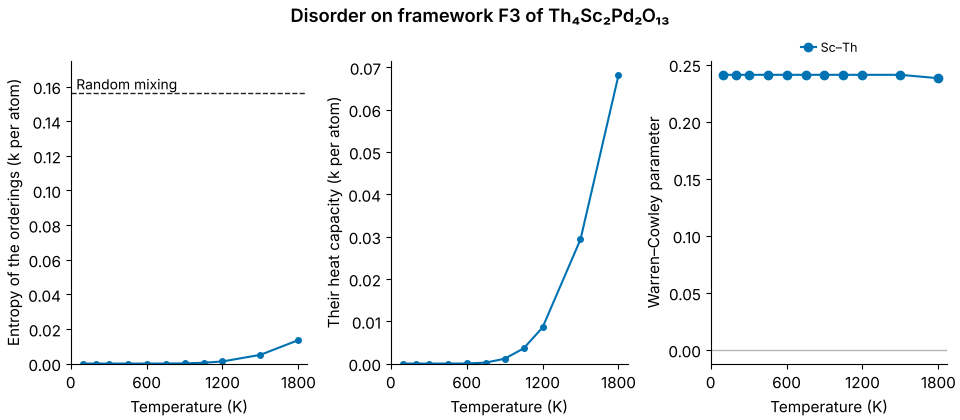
The orderings of framework F3 in equilibrium, without vibrations. Their entropy is 0.000 k per atom at 300 K and 0.000 at 900 K, against 0.156 for random mixing. A negative Warren–Cowley parameter means that unlike neighbours are commoner than by chance.

The lowest ordering of F3:
C2; a 16.873, b 3.936, c 8.735, α 90.0, β 98.7, γ 90.0
Th 4c 0.453 0.981 0.763
Th 4c 0.348 0.483 0.066
Sc 4c 0.256 0.449 0.663
Pd 4c 0.099 0.777 0.586
O 4c 0.171 0.555 0.448
O 2b 0.500 0.012 0.500
O 4c 0.425 0.983 0.025
O 4c 0.297 0.478 0.313
O 4c 0.127 0.994 0.205
O 4c 0.468 0.483 0.256
O 4c 0.228 0.474 0.891
Th has 8 O at 2.35–2.58 Å; Sc has 6 O at 2.08–2.29 Å; Pd has 4 O at 2.01–2.07 Å.
Volume 13.66 Å³/atom. Energy 0.0 meV/atom.

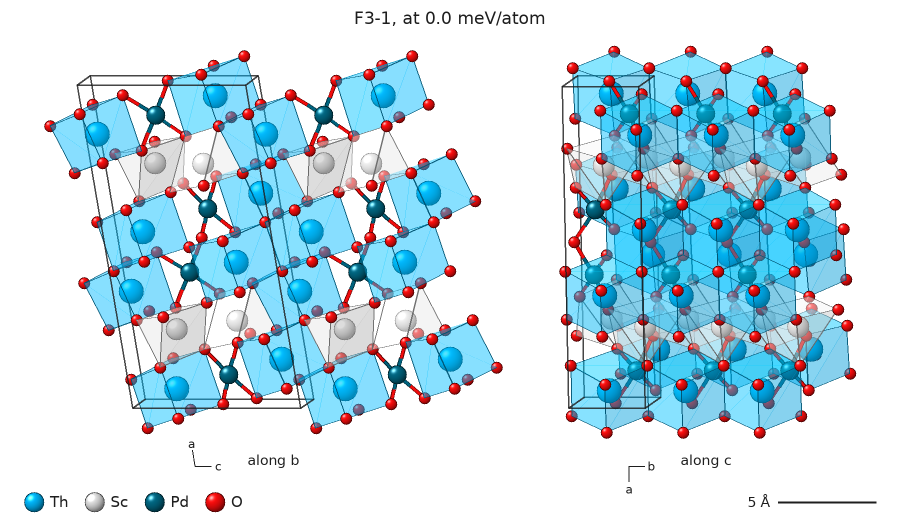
F3-1, at 0.0 meV/atom, seen along b (left) and along c (right), with its conventional cell outlined. Polyhedra are drawn round Th and Sc.

The special quasirandom structure of F3, relaxed:
P1; a 3.911, b 12.677, c 19.036, α 107.6, β 91.2, γ 97.5
Th 0.020 0.069 0.261
Th 0.550 0.122 0.090
Th 0.370 0.802 0.240
Th 0.628 0.276 0.412
Th 0.368 0.772 0.602
Th 0.871 0.781 0.425
Th 0.730 0.483 0.594
Th 0.440 0.872 0.908
Th 0.231 0.451 0.761
Th 0.042 0.156 0.915
Th 0.269 0.563 0.059
Th 0.751 0.533 0.235
Sc 0.322 0.528 0.404
Sc 0.042 0.212 0.595
Sc 0.641 0.189 0.740
Sc 0.979 0.926 0.756
Sc 0.726 0.405 0.907
Sc 0.998 0.863 0.076
Pd 0.272 0.017 0.406
Pd 0.932 0.321 0.264
Pd 0.627 0.701 0.752
Pd 0.237 0.000 0.587
Pd 0.913 0.344 0.078
Pd 0.597 0.635 0.918
O 0.096 0.156 0.392
O 0.590 0.179 0.258
O 0.696 0.320 0.169
O 0.784 0.587 0.370
O 0.846 0.734 0.286
O 0.139 0.349 0.368
O 0.724 0.290 0.529
O 0.235 0.468 0.279
O 0.480 0.995 0.301
O 0.901 0.882 0.199
O 0.401 0.860 0.393
O 0.637 0.461 0.467
O 0.032 0.047 0.134
O 0.456 0.852 0.777
O 0.907 0.846 0.552
O 0.071 0.053 0.505
O 0.114 0.248 0.713
O 0.211 0.393 0.633
O 0.361 0.954 0.677
O 0.988 0.951 0.873
O 0.556 0.149 0.623
O 0.859 0.755 0.669
O 0.263 0.582 0.584
O 0.767 0.540 0.725
O 0.925 0.090 0.788
O 0.345 0.698 0.467
O 0.731 0.491 0.105
O 0.277 0.483 0.893
O 0.365 0.671 0.835
O 0.460 0.926 0.044
O 0.529 0.077 0.961
O 0.775 0.574 0.995
O 0.291 0.609 0.193
O 0.900 0.792 0.957
O 0.088 0.369 0.984
O 0.562 0.238 0.881
O 0.087 0.195 0.052
O 0.285 0.752 0.106
O 0.706 0.372 0.795
Th has 6 to 8 O at 2.19–2.77 Å (uncounted ones from 2.81); Sc has 5 or 6 O at 2.02–2.46 Å (uncounted ones from 2.47); Pd has 4 O at 2.00–2.12 Å.
Volume 14.13 Å³/atom. Energy +59.1 meV/atom.

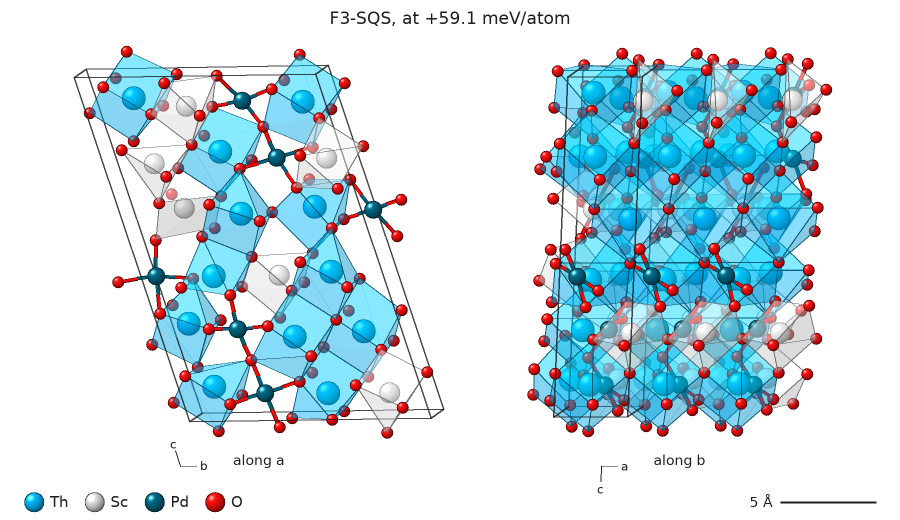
F3-SQS, at +59.1 meV/atom, seen along a (left) and along b (right), with its conventional cell outlined. Polyhedra are drawn round Th and Sc.

## Competing phases

114 phases of these elements were relaxed in the same potential. They are known or predicted structures, some with an element swapped. The lowest mixture of them with the composition Th4Sc2Pd2O13, by shares of the atoms, with formation energies in eV per atom:
0.2015 of Sc2O3 (Ia-3), -3.5455
0.5714 of ThO2 (Fm-3m), -3.8967
0.2198 of ScPd6O8 (Fm-3m), -1.0158
0.0073 of Pd (Fm-3m), 0.0000
The mixture's formation energy is -3.1642 and that of the lowest state of Th4Sc2Pd2O13 is -3.0671 eV per atom, so the crystal lies 97.1 meV/atom above the mixture at 0 K, without zero-point energy. At 0 K in this potential, Th4Sc2Pd2O13 is unstable against decomposition into Sc2O3, ThO2, ScPd6O8 and Pd. A competing phase that the list lacks would raise that height.

Other phases, with the space group that each started in, its formation energy in eV per atom and its height in meV per atom above that mixture's plane:
PdO (P42/mmc) -0.481, +9
Pd (P63/mmc) 0.013, +13
Pd (P63/mmc) 0.027, +27
Sc2O3 (R-3c) -3.507, +39
Sc2O3 (C2/m) -3.472, +74
ScPd2O4 (I41/a) -1.525, +92
Sc2Pd2O7 (Fd-3m) -1.853, +115
ScPd3O6 (Cmmm) -1.203, +125
Pd7O8 (Pm-3) -0.396, +127
Pd3O4 (Pm-3n) -0.424, +136
Pd2O3 (Cmmm) -0.433, +156
PdO2 (P63mc) -0.387, +267
PdO2 (P-3m1) -0.387, +267
PdO2 (Pnnm) -0.344, +310
Th13O24 (P1) -3.738, +316
PdO2 (P42/mnm) -0.329, +325
Th11O20 (P-1) -3.709, +376
ScPd8 (I4/mmm) -0.410, +411
Th5O9 (I-4) -3.688, +417
Th5O9 (P-1) -3.688, +417
ScPd7 (Fm-3m) -0.453, +471
ThPd8 (I4/mmm) -0.484, +597
Th7O12 (R-3) -3.601, +602
Th2Pd17 (P63/mmc) -0.402, +622
ScPd5 (Cmmm) -0.592, +640
ThPd7 (Fm-3m) -0.537, +679
ThPd6 (P-1) -0.603, +787
ThPd5 (Cmmm) -0.692, +930
O2 (C2/m) 0.000, +980
ScPd3 (Pm-3m) -0.849, +999
O2 (C2/m) 0.019, +999
O2 (P41212) 0.021, +1001
ThPd5 (P6/mmm) -0.615, +1006
ThSc3Pd12 (P4/mmm) -0.882, +1113
ThSc2Pd9 (P4/mmm) -0.894, +1149
ThPd4 (Imma) -0.795, +1151
ThScPd6 (P4/mmm) -0.918, +1222
Sc2Pd5 (Pnma) -0.880, +1232
ScO (Fm-3m) -2.881, +1305
Th2ScPd9 (P4/mmm) -0.928, +1310
Sc3Pd7 (C2/m) -0.887, +1331
ThPd3 (P63/mmc) -0.930, +1502
ThPd3 (Pm-3m) -0.928, +1505
ThPd3 (P63/mmc) -0.926, +1506
ScPd2 (Pnma) -0.895, +1569
Sc3Pd5 (Cmcm) -0.900, +1872
Sc2Pd3 (I4/mmm) -0.869, +2088
Sc3Pd4 (R-3) -0.900, +2268
ThPd2 (I4/mmm) -0.896, +2347
Th3Pd5 (P-62m) -0.871, +2777
ScPd (Pm-3m) -0.893, +2804
Th3Pd5 (Cmcm) -0.830, +2819
ScPd (Cmcm) -0.856, +2841
Sc3PdO (I4/mcm) -1.590, +3042
Sc3PdO (Cmcm) -1.555, +3077
Th7Pd10 (Cmce) -0.821, +3185
Sc6Pd5 (Cmmm) -0.777, +3255
Sc2O (I41/amd) -1.978, +3277
Th3Pd4 (R-3) -0.812, +3358
Sc3Pd2 (R-3) -0.694, +3742
Sc5O2 (C2/c) -1.653, +3908
ThPd (Pnma) -0.763, +4101
ThPd (Pnma) -0.758, +4106
ThPd (Cmcm) -0.754, +4110
ThPd (P-1) -0.754, +4110
Sc2Pd (Fd-3m) -0.649, +4280
Sc2Pd (Pnma) -0.631, +4298
Sc3O (P63/mcm) -1.445, +4345
Th2ScPd2 (P4/mbm) -0.659, +4711
Sc5Pd2 (Cccm) -0.508, +4772
Sc4O (Cmce) -1.156, +4954
Sc3Pd (Pnma) -0.462, +5083
Th2Pd (I4/mcm) -0.499, +5987
Th2Pd (I4/mmm) -0.405, +6081
Th7Pd3 (P63mc) -0.438, +6372
Th5Pd2 (C2/c) -0.373, +6576
Th3Pd (Pnma) -0.348, +6949
Sc (P63/mmc) 0.000, +7393
Sc (Fm-3m) 0.053, +7446
Sc (Im-3m) 0.107, +7500
Th4Pd (I4/mmm) -0.253, +7530
ThSc8 (I4/mmm) 0.043, +7695
ThSc7 (Fm-3m) 0.023, +7708
ThSc5 (R32) 0.019, +7802
Th3Sc13 (Amm2) 0.037, +7868
ThSc4 (Cmmm) 0.038, +7898
Th2Sc7 (P-31m) 0.042, +7954
ThSc3 (I4/mmm) 0.041, +8018
ThSc3 (P63/mmc) 0.049, +8026
ThSc2 (C2/m) 0.050, +8221
Th3Sc5 (Cmmm) 0.025, +8294
Th2Sc3 (C2/c) 0.059, +8386
Th5Sc7 (C2/m) 0.046, +8413
Th3Sc4 (C2/m) 0.037, +8431
Th4Sc5 (I4/mmm) 0.055, +8486
ThSc (R-3m) 0.048, +8608
Th5Sc4 (I4/mmm) 0.041, +8732
Th5Sc3 (P4/mmm) 0.028, +8881
Th2Sc (Immm) 0.021, +8971
Th8Sc3 (C2/m) 0.033, +9125
Th3Sc (P4/mmm) 0.024, +9169
Th3Sc (R-3m) 0.036, +9181
Th3Sc (P63/mmc) 0.066, +9211
Th4Sc (R-3m) 0.029, +9290
Th5Sc (Cmmm) 0.035, +9374
Th5Sc (P-62m) 0.058, +9398
Th7Sc (Fm-3m) 0.039, +9476
Th8Sc (I4/mmm) 0.025, +9494
Th (Fm-3m) 0.000, +9729
Th (Im-3m) 0.161, +9890

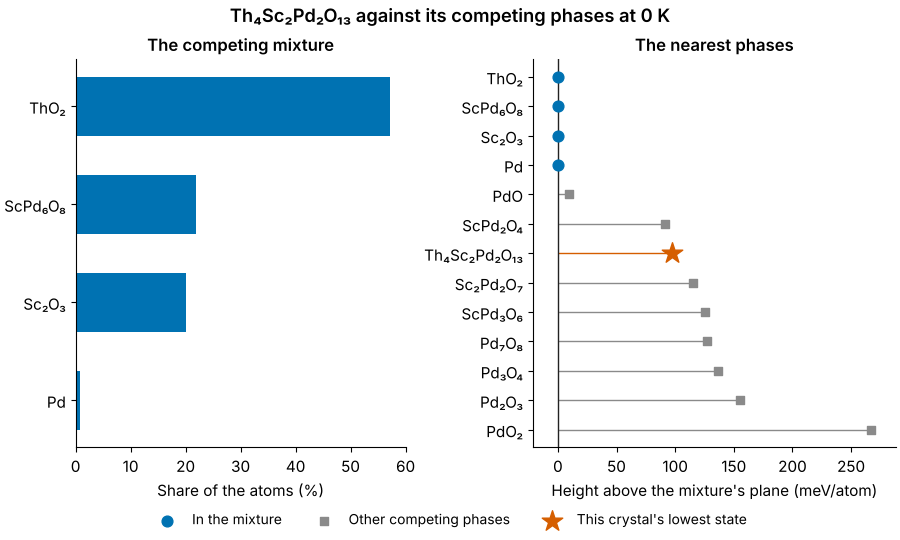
At 0 K the lowest state of Th4Sc2Pd2O13 lies 97.1 meV/atom above the lowest mixture of the competing phases that were tried, which by shares of the atoms is 57% ThO2, 22% ScPd6O8, 20% Sc2O3 and 0.7% Pd. On the right, the lowest form of each nearby phase is set against a plane through the mixture's energies.

## The polymorphs against temperature

A polymorph is one ordered structure, or one framework with all its orderings, and states of nearly the same structure count as one. Its free energy is its static energy, with the free energy of its own orderings if it has any, plus harmonic vibrations, which for a framework are interpolated between those of up to three orderings. The symmetry copies of a framework's lowest ordering don't count as entropy in it, though some may remain where its symmetry wasn't found. Polymorphs don't mix: at each temperature the crystal takes the one of lowest free energy. The harmonic estimate flatters floppy frameworks, above all when hot, and knows nothing of melting. Orderings are worked out for only a few frameworks at most, so any other polymorph has no entropy of mixing, and its free energy is an upper bound.

The polymorphs in order of free energy at 300 K, with the space group (at a tolerance of its own, so it can differ from the other tables') and the volume in Å³/atom of the lowest state, and the energy in meV per atom above the products: static, and then the free energy at 100, 300, 600 and 900 K:
F3, C2, 13.66: +97.1; +96.0, +95.2, +93.6, +91.9 (orderings of one framework)
F1, C2, 13.69: +97.6; +96.3, +95.3, +93.4, +91.4 (orderings of one framework)
S3, P1, 14.13: +98.1; +96.6, +95.4, +93.1, +90.8
F2, P-1, 13.71: +100.9; +99.3, +97.8, +95.2, +92.4 (orderings of one framework)
S8, P1, 14.19: +108.9; +107.4, +106.1, +103.7, +101.2
S12, P1, 14.21: +109.9; +108.0, +106.1, +102.7, +99.2
S17, P1, 14.13: +110.8; +108.5, +106.2, +102.0, +97.8
S19, P1, 14.18: +111.4; +109.7, +108.2, +105.3, +102.5
S22, P1, 14.38: +111.9; +110.2, +108.7, +106.0, +103.2
S27, P1, 14.20: +113.0; +111.0, +109.2, +106.0, +102.7
S28, P1, 14.19: +113.0; +111.3, +109.8, +107.0, +104.1
S32, P1, 14.45: +113.5; +111.8, +110.2, +107.2, +104.1
S34, P1, 14.08: +113.9; +111.8, +110.2, +107.2, +104.0
S46, Cm, 14.56: +116.4; +113.7, +111.0, +106.2, +101.3
S44, Cm, 15.34: +116.0; +113.7, +111.5, +107.4, +103.2
S92, P1, 14.71: +126.7; +123.8, +120.8, +115.6, +110.2

Would Th4Sc2Pd2O13 split into other compounds? At each temperature in K, its lowest polymorph, that polymorph's free energy in meV per atom above the products', so that it splits where this is positive, and the reaction:
0 (static): S1, +97.1; 13 Th4Sc2Pd2O13 → 11 Sc2O3 + 52 ThO2 + 4 ScPd6O8 + 2 Pd
100: F3, +96.0; 13 Th4Sc2Pd2O13 → 11 Sc2O3 + 52 ThO2 + 4 ScPd6O8 + 2 Pd
200: F3, +95.6; 13 Th4Sc2Pd2O13 → 11 Sc2O3 + 52 ThO2 + 4 ScPd6O8 + 2 Pd
300: F3, +95.2; 13 Th4Sc2Pd2O13 → 11 Sc2O3 + 52 ThO2 + 4 ScPd6O8 + 2 Pd
450: S3, +94.3; 13 Th4Sc2Pd2O13 → 11 Sc2O3 + 52 ThO2 + 4 ScPd6O8 + 2 Pd
600: S3, +93.1; 13 Th4Sc2Pd2O13 → 11 Sc2O3 + 52 ThO2 + 4 ScPd6O8 + 2 Pd
750: S3, +92.0; 13 Th4Sc2Pd2O13 → 11 Sc2O3 + 52 ThO2 + 4 ScPd6O8 + 2 Pd
900: S3, +90.8; 13 Th4Sc2Pd2O13 → 11 Sc2O3 + 52 ThO2 + 4 ScPd6O8 + 2 Pd

In this potential, at 100, 200, 300, 450, 600, 750 and 900 K Th4Sc2Pd2O13 is unstable, and would split into Pd, Sc2O3, ScPd6O8 and ThO2. The products are the lowest mixture of the competing phases at each temperature, as ordered harmonic solids or ideal gases at 1 bar. There are no liquids, so a temperature at which a gas appears is rough. They form no solid solutions, which flatters a hot crystal. Nothing here says how fast it would split. Among the products at 0 K, ScPd6O8 came from a known structure with an element swapped. Sc2O3 had over 1% of imaginary modes in a small supercell, which were counted as real, so the products' free energy is rough.

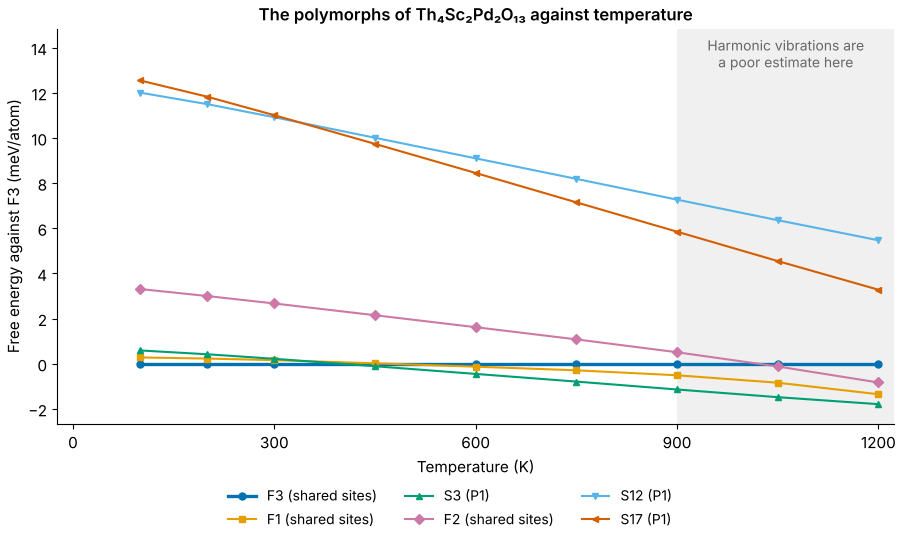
The free energies of the 6 polymorphs that come nearest to the lowest at some temperature up to 900 K, each with harmonic vibrations and any orderings of its own. The lowest is F3 from 100 to 300 K and S3 from 450 to 900 K. The next is F1 at 300 K, 0.2 meV/atom higher, and F1 at 900 K, 0.6 meV/atom higher.

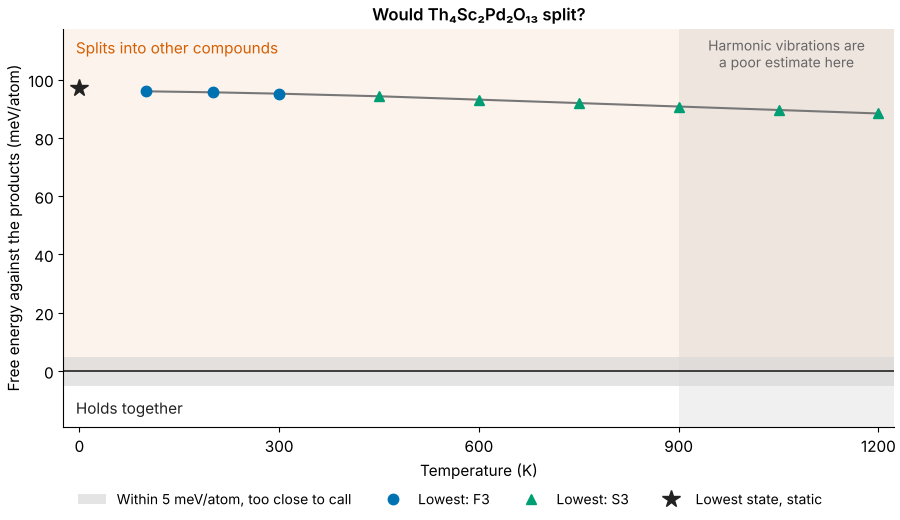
The free energy of the lowest polymorph against the lowest products at each temperature, in the learned potential with harmonic vibrations on both sides. It lies at +95.2 meV/atom at 300 K and +90.8 at 900 K. The products are Pd, Sc2O3, ScPd6O8 and ThO2 at 300 K, and the same at 900 K. They form no solid solutions, and nothing is allowed to melt.
